# The electronic properties of each polymorph of Ca2Mn2Al6Fe5HgO20

The nominal charges in Ca2Mn2Al6Fe5HgO20 are Ca +2, Mn +3, Al +3, Fe +2, Hg +2 and O -2. A search with a learned interatomic potential found its low states, of which a few were chosen to stand for the rest. The states were relaxed in DFT (VASP 6.6.1, r²SCAN+rVV10, PAW, a cutoff of 600 eV, no spin-orbit coupling and no U), keeping their symmetry. They were picked by the potential's energies, as the lowest states of the close polymorphs and of some unlike ones, with samples of the orderings, so some low states are left out. The relaxations used a coarser k-mesh than the final energies and bands. Spins started parallel, so other magnetic orders weren't tried here. A structure is given by its space group, its conventional cell in Å and degrees, and one atom of each site, with its Wyckoff position and fractional coordinates. Wave vectors and meshes refer to the primitive cell that was calculated, which isn't always the one printed. An atom's neighbours are those within 1.2 times the distance of its nearest, with each distance scaled by the two atoms' covalent radii, and any within the sum of those radii.

The states, with their space group (at a looser tolerance than in the listed structures), their energy in meV per atom above the lowest in DFT and in the learned potential, their volume in Å³/atom, and their r²SCAN+rVV10 gap in eV:
F1-2 (an ordering of polymorph F1), P1: 0.0, 0.0, 11.49, metal, spin-polarised
F1-1 (one ordering of polymorph F1), P1: 0.0, 0.0, 11.48, metal, spin-polarised
F1-20 (an ordering of polymorph F1), P1: +4.0, +2.6, 11.48, metal, spin-polarised
F1-113 (an ordering of polymorph F1), P1: +7.2, +7.5, 11.34, 0.35, spin-polarised
F1-SQS (a special quasirandom structure of polymorph F1), P1: +49.7, +66.7, 11.45, metal, spin-polarised

The polymorphs in DFT, with the static energy of the lowest state calculated for each, in meV per atom above the lowest of all and then against the competing mixture:
F1: 0.0, +63.2
Of the potential's leading polymorphs, S632, S707, F2-4, S730 and F3-3 have no DFT result.
In static DFT Ca2Mn2Al6Fe5HgO20 lies 63.2 meV/atom above Fe3O4, MnFe2O4, Hg, MnAl2O4 and CaAl2O4, which are DFT's lowest mixture of the solids that the potential put in a mixture at any temperature. With the potential's free energies shifted by DFT, the lowest polymorph with DFT and its free energy above the products in meV per atom are F1 at +62.9 at 100 K, F1 at +60.9 at 300 K, F1 at +58.8 at 450 K, F1 at +56.0 at 600 K and F1 at +57.9 at 900 K. On that basis, at 100, 300, 450 and 600 K Ca2Mn2Al6Fe5HgO20 is unstable, and would split into CaAl2O4, Fe3O4, Hg, MnAl2O4 and MnFe2O4; at 900 K it is unstable, and would split into CaAl2O4, Fe3O4, MnAl2O4, MnFe2O4 and Hg gas.

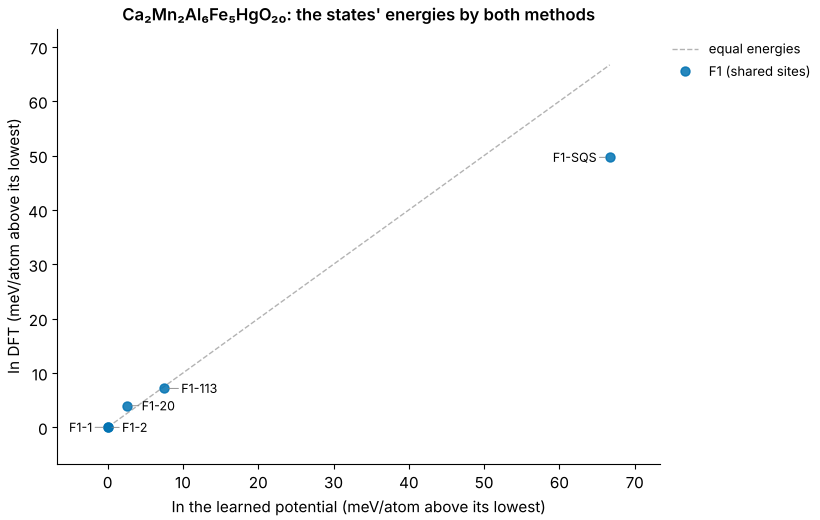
The static energies of the 5 states relaxed in r²SCAN+rVV10 against the learned potential's, by polymorph. DFT puts F1-2 lowest, and the potential's lowest of these, F1-1, 0.0 meV/atom above it. After a common shift the two differ by 6.9 meV/atom, as a root mean square.

## Each polymorph's properties

Each polymorph has its own properties, averaged over its own orderings and no others. An ordering's share is the potential's, for all the orderings that it stands for, times the Boltzmann factor of what DFT changes in the energy of its cell. Where one ordering's DFT energy is rough, its polymorph keeps the potential's shares, and DFT moves no weight. An error of 1 meV per atom in a large cell is several kT, so DFT's shares can fall on one ordering by chance, and the average under the potential's own shares follows in brackets. The spread is that over the orderings. The polymorphs' properties are for static structures, with no thermal expansion and no shift of the gap by vibrations.

Polymorph F1 at 100 K: F1-2 100%. That is 1.0 effective orderings, and DFT moved 0.3% of the weight.
volume: 11.49 Å³/atom
share that is metallic: 1.00, spread 0.00 (1.00)
r²SCAN+rVV10 gap: 0.000 eV
r²SCAN+rVV10 direct gap: 0.550 eV, for under 0.05% of the weight
net moment: 0.932 μB/atom
density of states at the Fermi level: 0.145 per eV and atom, spread 0.000 (0.145)
mean inverse hole mass: 0.14 per electron mass, for under 0.05% of the weight
mean inverse electron mass: 0.19 per electron mass, for under 0.05% of the weight

Polymorph F1 at 200 K: F1-2 100%. That is 1.0 effective orderings, and DFT moved 6.0% of the weight.
volume: 11.49 Å³/atom, spread 0.00 (11.48)
share that is metallic: 1.00, spread 0.02 (1.00)
r²SCAN+rVV10 gap: 0.000 eV, spread 0.006 (0.000)
r²SCAN+rVV10 direct gap: 0.550 eV, for under 0.05% of the weight
net moment: 0.932 μB/atom, spread 0.002 (0.932)
density of states at the Fermi level: 0.145 per eV and atom, spread 0.002 (0.142)
mean inverse hole mass: 0.14 per electron mass, for under 0.05% of the weight
mean inverse electron mass: 0.19 per electron mass, for under 0.05% of the weight

Polymorph F1 at 300 K: F1-2 95%, F1-20 3.3%, F1-113 1.9%. That is 1.1 effective orderings, and DFT moved 15% of the weight.
volume: 11.48 Å³/atom, spread 0.02 (11.48)
share that is metallic: 0.98, spread 0.14 (0.99)
r²SCAN+rVV10 gap: 0.007 eV, spread 0.048 (0.004)
r²SCAN+rVV10 direct gap: 0.550 eV, over 1.9% of the weight
net moment: 0.930 μB/atom, spread 0.014 (0.932)
density of states at the Fermi level: 0.143 per eV and atom, spread 0.007 (0.138)
mean inverse hole mass: 0.14 per electron mass, over 1.9% of the weight
mean inverse electron mass: 0.19 per electron mass, over 1.9% of the weight

Polymorph F1 at 450 K: F1-2 63%, F1-113 26%, F1-20 11%. That is 2.1 effective orderings, and DFT moved 21% of the weight.
volume: 11.45 Å³/atom, spread 0.06 (11.46)
share that is metallic: 0.74, spread 0.44 (0.84)
r²SCAN+rVV10 gap: 0.092 eV, spread 0.154 (0.056)
r²SCAN+rVV10 direct gap: 0.550 eV, over 26% of the weight
net moment: 0.907 μB/atom, spread 0.044 (0.918)
density of states at the Fermi level: 0.139 per eV and atom, spread 0.013 (0.131), over 74% of the weight
mean inverse hole mass: 0.14 per electron mass, over 26% of the weight
mean inverse electron mass: 0.19 per electron mass, over 26% of the weight

Polymorph F1 at 600 K: F1-113 58%, F1-2 30%, F1-20 12%. That is 2.2 effective orderings, and DFT moved 17% of the weight.
volume: 11.40 Å³/atom, spread 0.07 (11.42)
share that is metallic: 0.42, spread 0.49 (0.57)
r²SCAN+rVV10 gap: 0.204 eV, spread 0.172 (0.151)
r²SCAN+rVV10 direct gap: 0.550 eV, over 58% of the weight
net moment: 0.875 μB/atom, spread 0.050 (0.891)
density of states at the Fermi level: 0.134 per eV and atom, spread 0.017 (0.126), over 42% of the weight
mean inverse hole mass: 0.14 per electron mass, over 58% of the weight
mean inverse electron mass: 0.19 per electron mass, over 58% of the weight

Polymorph F1 at 750 K: F1-113 75%, F1-2 15%, F1-20 10%. That is 1.7 effective orderings, and DFT moved 12% of the weight.
volume: 11.38 Å³/atom, spread 0.06 (11.39)
share that is metallic: 0.25, spread 0.43 (0.37)
r²SCAN+rVV10 gap: 0.262 eV, spread 0.151 (0.220)
r²SCAN+rVV10 direct gap: 0.550 eV, over 75% of the weight
net moment: 0.859 μB/atom, spread 0.044 (0.871)
density of states at the Fermi level: 0.130 per eV and atom, spread 0.018 (0.123), over 25% of the weight
mean inverse hole mass: 0.14 per electron mass, over 75% of the weight
mean inverse electron mass: 0.19 per electron mass, over 75% of the weight

Polymorph F1 at 900 K: F1-113 83%, F1-2 8.8%, F1-20 8.3%. That is 1.4 effective orderings, and DFT moved 8.6% of the weight.
volume: 11.37 Å³/atom, spread 0.05 (11.38)
share that is metallic: 0.17, spread 0.38 (0.26)
r²SCAN+rVV10 gap: 0.289 eV, spread 0.131 (0.259)
r²SCAN+rVV10 direct gap: 0.550 eV, over 83% of the weight
net moment: 0.851 μB/atom, spread 0.039 (0.860)
density of states at the Fermi level: 0.127 per eV and atom, spread 0.019 (0.121), over 17% of the weight
mean inverse hole mass: 0.14 per electron mass, over 83% of the weight
mean inverse electron mass: 0.19 per electron mass, over 83% of the weight

Polymorph F1 at 1050 K: F1-113 87%, F1-20 7.1%, F1-2 5.9%. That is 1.3 effective orderings, and DFT moved 6.3% of the weight.
volume: 11.36 Å³/atom, spread 0.05 (11.37)
share that is metallic: 0.13, spread 0.34 (0.19)
r²SCAN+rVV10 gap: 0.303 eV, spread 0.117 (0.282)
r²SCAN+rVV10 direct gap: 0.550 eV, over 87% of the weight
net moment: 0.847 μB/atom, spread 0.035 (0.853)
density of states at the Fermi level: 0.124 per eV and atom, spread 0.019 (0.119), over 13% of the weight
mean inverse hole mass: 0.14 per electron mass, over 87% of the weight
mean inverse electron mass: 0.19 per electron mass, over 87% of the weight

Polymorph F1 at 1200 K: F1-113 90%, F1-20 6.2%, F1-2 4.2%. That is 1.2 effective orderings, and DFT moved 4.7% of the weight.
volume: 11.36 Å³/atom, spread 0.04 (11.36)
share that is metallic: 0.10, spread 0.31 (0.15)
r²SCAN+rVV10 gap: 0.312 eV, spread 0.107 (0.296)
r²SCAN+rVV10 direct gap: 0.550 eV, over 90% of the weight
net moment: 0.844 μB/atom, spread 0.032 (0.849)
density of states at the Fermi level: 0.122 per eV and atom, spread 0.018 (0.118), over 10% of the weight
mean inverse hole mass: 0.14 per electron mass, over 90% of the weight
mean inverse electron mass: 0.19 per electron mass, over 90% of the weight

Polymorph F1 at 1500 K: F1-113 92%, F1-20 5.0%, F1-2 2.6%. That is 1.2 effective orderings, and DFT moved 2.9% of the weight.
volume: 11.35 Å³/atom, spread 0.04 (11.36)
share that is metallic: 0.08, spread 0.26 (0.10)
r²SCAN+rVV10 gap: 0.322 eV, spread 0.092 (0.312)
r²SCAN+rVV10 direct gap: 0.550 eV, over 92% of the weight
net moment: 0.841 μB/atom, spread 0.027 (0.844)
density of states at the Fermi level: 0.120 per eV and atom, spread 0.018 (0.117), over 7.5% of the weight
mean inverse hole mass: 0.14 per electron mass, over 92% of the weight
mean inverse electron mass: 0.19 per electron mass, over 92% of the weight

Polymorph F1 at 1800 K: F1-113 94%, F1-20 4.1%, F1-2 1.7%. That is 1.1 effective orderings, and DFT moved 2.0% of the weight.
volume: 11.35 Å³/atom, spread 0.03 (11.35)
share that is metallic: 0.06, spread 0.23 (0.08)
r²SCAN+rVV10 gap: 0.328 eV, spread 0.082 (0.322)
r²SCAN+rVV10 direct gap: 0.550 eV, over 94% of the weight
net moment: 0.839 μB/atom, spread 0.024 (0.841)
density of states at the Fermi level: 0.119 per eV and atom, spread 0.017 (0.116), over 5.8% of the weight
mean inverse hole mass: 0.14 per electron mass, over 94% of the weight
mean inverse electron mass: 0.19 per electron mass, over 94% of the weight

The average r²SCAN+rVV10 gap of polymorph F1 at 300 K, as each ordering's share times its value:
F1-2: 0.9479 × 0.000 = 0.0000
F1-20: 0.0327 × 0.000 = 0.0000
F1-113: 0.0194 × 0.349 = 0.0068
The sum is 0.0068 over shares of 1.0000, which gives 0.007 eV.

The average r²SCAN+rVV10 gap of polymorph F1 at 900 K, as each ordering's share times its value:
F1-113: 0.8287 × 0.349 = 0.2890
F1-2: 0.0885 × 0.000 = 0.0000
F1-20: 0.0828 × 0.000 = 0.0000
The sum is 0.2890 over shares of 1.0000, which gives 0.289 eV.

The mean density of states of polymorph F1 at 300 K, per eV and atom, every 0.2 eV from -8 eV, with each ordering's valence top or Fermi level at 0:
0.24 0.31 0.40 0.49 0.55 0.61 0.69 0.80 1.09 0.85 0.68 0.69 0.69 0.67 0.70 0.70 0.79 0.86 0.93 0.95 0.90 0.82 0.85 0.84 0.91 0.79 0.63 0.49 0.25 0.27 0.24 0.27 0.32 0.35 0.31 0.22 0.19 0.24 0.34 0.17 0.15 0.12 0.13 0.25 0.57 0.34 0.17 0.02 0.11 0.33 0.30 0.24 0.28 0.32 0.18 0.11 0.14 0.16 0.27 0.52 0.48 0.20 0.22 0.27 0.35 0.28 0.29 0.33 0.31 0.29 0.33 0.26 0.24 0.20 0.25 0.27 0.28 0.28 0.27 0.27 0.28

The mean density of states of polymorph F1 at 900 K, per eV and atom, every 0.2 eV from -8 eV, with each ordering's valence top or Fermi level at 0:
0.21 0.34 0.44 0.50 0.54 0.56 0.65 0.96 1.09 0.82 0.64 0.61 0.64 0.68 0.72 0.76 0.76 0.76 0.92 0.91 0.87 0.88 0.83 0.83 0.89 0.73 0.57 0.37 0.22 0.25 0.33 0.37 0.37 0.33 0.29 0.23 0.21 0.26 0.29 0.35 0.13 0.03 0.17 0.27 0.31 0.29 0.13 0.13 0.26 0.38 0.40 0.30 0.26 0.29 0.24 0.13 0.12 0.18 0.33 0.40 0.39 0.23 0.24 0.30 0.33 0.34 0.29 0.34 0.27 0.27 0.31 0.28 0.22 0.20 0.22 0.28 0.28 0.27 0.27 0.27 0.29

